# The orderings of Ba3Sr2PbSe6O18 on framework F2

The nominal charges in Ba3Sr2PbSe6O18 are Ba +2, Sr +2, Pb +2, Se +4 and O -2. This lists ways in which its elements can be arranged on one framework, each relaxed, atoms and cell together. These energies come from a learned interatomic potential, not from DFT, and are for static structures at zero pressure.

Framework F2 was taken from state S1297. In its cell of 60 atoms, Sr, Ba and Pb share sites, which gives 13860 arrangements. With the shared sites taken as alike it has space group P1, and 1 symmetry operations map the cell on itself. 1394 distinct ones were relaxed. A lattice cluster expansion proposed most of them, by importance sampling, but every energy is the potential's own.

The mean cell, in Å and degrees: a 8.892, b 10.620, c 10.723, α 104.0, β 93.6, γ 95.2
Its other atoms, in fractional coordinates:
Se 0.596 0.781 0.563
Se 0.749 0.109 0.390
Se 0.570 0.560 0.252
Se 0.745 0.896 0.082
Se 0.925 0.444 0.226
Se 0.090 0.776 0.053
Se 0.911 0.231 0.926
Se 0.073 0.565 0.753
Se 0.267 0.109 0.894
Se 0.424 0.440 0.722
Se 0.234 0.939 0.533
Se 0.401 0.224 0.425
O 0.381 0.110 0.282
O 0.949 0.561 0.367
O 0.566 0.938 0.094
O 0.546 0.446 0.110
O 0.928 0.067 0.375
O 0.659 0.977 0.426
O 0.771 0.220 0.535
O 0.655 0.690 0.208
O 0.180 0.978 0.933
O 0.769 0.729 0.535
O 0.160 0.694 0.710
O 0.392 0.603 0.268
O 0.724 0.784 0.939
O 0.273 0.225 0.036
O 0.894 0.606 0.768
O 0.887 0.114 0.785
O 0.268 0.733 0.037
O 0.001 0.648 0.095
O 0.115 0.891 0.195
O 0.997 0.358 0.877
O 0.505 0.653 0.605
O 0.103 0.402 0.212
O 0.495 0.352 0.385
O 0.732 0.272 0.939
O 0.047 0.452 0.610
O 0.644 0.890 0.707
O 0.224 0.268 0.436
O 0.219 0.789 0.432
O 0.603 0.400 0.714
O 0.333 0.309 0.760
O 0.442 0.555 0.864
O 0.352 0.936 0.657
O 0.836 0.318 0.271
O 0.451 0.079 0.899
O 0.835 0.028 0.046
O 0.061 0.946 0.588
The shared sites:
1 0.913 0.800 0.352
2 0.414 0.855 0.258
3 0.574 0.203 0.125
4 0.091 0.139 0.197
5 0.925 0.865 0.774
6 0.423 0.810 0.848
7 0.239 0.549 0.457
8 0.753 0.472 0.528
9 0.254 0.469 0.027
10 0.737 0.538 0.946
11 0.594 0.130 0.711
12 0.056 0.213 0.623

Each line gives the elements on the shared sites in that order, the space group before relaxing if it isn't P1, the number of arrangements that symmetry makes the same as this one, the relaxed volume in Å³/atom, and the energy in meV per atom above the lowest state of Ba3Sr2PbSe6O18 that the search found. These are the 100 lowest of the 1394, in no order.

Sr Pb Ba Sr Ba Ba Ba Ba Ba Sr Pb Sr, ×1, 16.24, +10.9
Sr Pb Pb Sr Sr Ba Ba Ba Ba Ba Ba Sr, ×1, 16.23, +10.9
Sr Sr Ba Sr Ba Ba Ba Ba Sr Ba Pb Pb, ×1, 16.24, +10.2
Ba Sr Sr Sr Sr Ba Ba Ba Ba Ba Pb Pb, ×1, 16.27, +9.2
Pb Pb Sr Sr Ba Ba Ba Sr Ba Ba Ba Sr, ×1, 16.24, +10.0
Ba Pb Sr Ba Sr Ba Ba Ba Sr Ba Pb Sr, ×1, 16.25, +11.2
Sr Pb Sr Sr Ba Ba Ba Sr Ba Ba Ba Pb, ×1, 16.20, +10.5
Sr Sr Ba Sr Ba Sr Ba Ba Ba Ba Pb Pb, ×1, 16.24, +10.9
Pb Pb Ba Sr Sr Ba Ba Ba Ba Ba Sr Sr, ×1, 16.25, +10.7
Sr Sr Pb Ba Ba Ba Ba Ba Sr Ba Pb Sr, ×1, 16.24, +10.5
Sr Sr Ba Ba Ba Ba Ba Ba Sr Sr Pb Pb, ×1, 16.23, +9.3
Pb Sr Sr Sr Ba Ba Ba Ba Sr Ba Ba Pb, ×1, 16.22, +11.0
Sr Ba Sr Sr Ba Ba Ba Ba Sr Ba Pb Pb, ×1, 16.26, +11.0
Sr Pb Sr Ba Sr Ba Ba Ba Ba Ba Pb Sr, ×1, 16.24, +10.3
Sr Pb Ba Sr Sr Ba Ba Sr Ba Ba Ba Pb, ×1, 16.22, +10.7
Ba Pb Sr Sr Ba Ba Ba Sr Sr Ba Ba Pb, ×1, 16.24, +10.9
Sr Pb Sr Sr Ba Ba Ba Ba Ba Ba Sr Pb, ×1, 16.25, +11.1
Ba Sr Sr Sr Ba Ba Ba Ba Pb Ba Pb Sr, ×1, 16.26, +10.6
Ba Sr Ba Sr Sr Sr Ba Ba Ba Ba Pb Pb, ×1, 16.26, +10.4
Sr Pb Sr Ba Ba Ba Ba Ba Sr Ba Pb Sr, ×1, 16.23, +9.9
Ba Pb Sr Sr Sr Ba Ba Sr Ba Ba Ba Pb, ×1, 16.23, +10.5
Sr Sr Sr Ba Ba Ba Ba Ba Ba Sr Pb Pb, ×1, 16.23, +10.4
Ba Pb Sr Sr Ba Ba Ba Sr Ba Ba Pb Sr, ×1, 16.26, +10.0
Sr Pb Sr Sr Sr Ba Ba Ba Ba Ba Pb Ba, ×1, 16.24, +11.0
Sr Ba Sr Sr Sr Ba Ba Ba Ba Ba Pb Pb, ×1, 16.25, +11.1
Sr Pb Ba Ba Ba Ba Ba Sr Sr Sr Ba Pb, ×1, 16.24, +11.0
Sr Sr Ba Ba Sr Ba Ba Sr Ba Ba Pb Pb, ×1, 16.25, +11.2
Ba Sr Sr Ba Ba Ba Ba Sr Sr Ba Pb Pb, ×1, 16.28, +10.5
Pb Sr Sr Sr Sr Ba Ba Ba Ba Ba Ba Pb, ×1, 16.23, +10.9
Ba Sr Ba Sr Sr Ba Ba Ba Sr Ba Pb Pb, ×1, 16.26, +10.8
Sr Sr Sr Sr Ba Ba Ba Ba Ba Ba Pb Pb, ×1, 16.25, +8.7
Pb Sr Sr Sr Ba Ba Ba Ba Ba Ba Pb Sr, ×1, 16.24, +10.5
Ba Sr Sr Sr Ba Sr Ba Ba Ba Ba Pb Pb, ×1, 16.26, +9.7
Sr Pb Ba Ba Sr Ba Ba Ba Sr Ba Pb Sr, ×1, 16.23, +10.6
Sr Sr Ba Ba Sr Ba Ba Ba Ba Sr Pb Pb, ×1, 16.26, +10.6
Ba Sr Sr Ba Ba Ba Ba Ba Sr Sr Pb Pb, ×1, 16.25, +10.4
Sr Pb Pb Ba Ba Ba Ba Ba Sr Sr Ba Sr, ×1, 16.23, +10.7
Ba Pb Ba Sr Sr Ba Ba Sr Ba Ba Pb Sr, ×1, 16.26, +11.3
Ba Pb Sr Sr Ba Ba Ba Ba Ba Sr Pb Sr, ×1, 16.27, +10.6
Ba Pb Sr Sr Ba Ba Ba Sr Pb Ba Ba Sr, ×1, 16.25, +11.1
Sr Sr Sr Ba Ba Ba Ba Sr Ba Ba Pb Pb, ×1, 16.23, +11.1
Ba Pb Sr Ba Ba Sr Ba Ba Sr Ba Pb Sr, ×1, 16.24, +11.2
Sr Pb Ba Ba Sr Sr Ba Ba Ba Ba Pb Sr, ×1, 16.24, +11.0
Pb Sr Ba Sr Sr Ba Ba Ba Ba Ba Pb Sr, ×1, 16.24, +11.0
Sr Pb Pb Sr Ba Ba Ba Ba Sr Ba Ba Sr, ×1, 16.22, +10.7
Sr Sr Ba Sr Sr Ba Ba Ba Ba Ba Pb Pb, ×1, 16.25, +9.1
Ba Sr Sr Sr Ba Ba Ba Ba Sr Ba Pb Pb, ×1, 16.27, +9.4
Sr Pb Sr Ba Ba Ba Ba Ba Sr Sr Ba Pb, ×1, 16.21, +11.1
Ba Sr Pb Ba Ba Ba Ba Ba Sr Sr Pb Sr, ×1, 16.25, +10.9
Pb Sr Sr Sr Ba Ba Ba Ba Ba Ba Sr Pb, ×1, 16.25, +11.0
Pb Sr Ba Sr Sr Ba Ba Sr Ba Ba Ba Pb, ×1, 16.25, +10.8
Sr Sr Sr Ba Sr Ba Ba Ba Ba Ba Pb Pb, ×1, 16.24, +10.7
Sr Sr Ba Sr Ba Ba Ba Sr Ba Ba Pb Pb, ×1, 16.27, +11.0
Pb Pb Sr Sr Ba Ba Ba Ba Sr Ba Ba Sr, ×1, 16.24, +10.0
Ba Sr Pb Sr Ba Ba Ba Ba Sr Ba Pb Sr, ×1, 16.27, +10.2
Sr Pb Sr Sr Ba Ba Ba Ba Sr Ba Ba Pb, ×1, 16.20, +10.7
Sr Sr Ba Ba Ba Ba Ba Sr Ba Sr Pb Pb, ×1, 16.26, +11.2
Pb Pb Sr Ba Ba Ba Ba Ba Sr Ba Sr Sr, ×1, 16.25, +11.0
Sr Sr Sr Pb Ba Ba Ba Ba Ba Ba Pb Sr, ×1, 16.25, +10.6
Sr Ba Sr Sr Ba Ba Ba Ba Ba Sr Pb Pb, ×1, 16.26, +10.9
Ba Sr Sr Sr Pb Ba Ba Ba Ba Ba Pb Sr, ×1, 16.26, +10.9
Pb Sr Sr Sr Ba Ba Ba Sr Ba Ba Ba Pb, ×1, 16.23, +10.7
Sr Sr Ba Sr Ba Ba Ba Ba Ba Sr Pb Pb, ×1, 16.25, +10.1
Sr Sr Pb Sr Ba Ba Ba Ba Ba Ba Pb Sr, ×1, 16.24, +10.5
Pb Pb Ba Sr Sr Ba Ba Ba Sr Ba Ba Sr, ×1, 16.23, +10.9
Sr Pb Sr Ba Ba Ba Ba Sr Sr Ba Ba Pb, ×1, 16.23, +11.2
Ba Pb Sr Sr Sr Ba Ba Ba Ba Ba Pb Sr, ×1, 16.27, +9.2
Sr Pb Ba Sr Ba Ba Ba Ba Sr Ba Pb Sr, ×1, 16.24, +10.5
Pb Pb Sr Ba Ba Ba Ba Sr Sr Ba Ba Sr, ×1, 16.25, +10.1
Ba Sr Sr Pb Ba Ba Ba Ba Sr Ba Pb Sr, ×1, 16.28, +10.7
Sr Sr Pb Sr Sr Ba Ba Ba Ba Ba Ba Pb, ×1, 16.24, +10.6
Sr Pb Sr Ba Ba Ba Ba Sr Ba Ba Pb Sr, ×1, 16.23, +11.1
Ba Sr Sr Sr Ba Ba Ba Ba Ba Sr Pb Pb, ×1, 16.28, +9.9
Ba Pb Sr Sr Ba Ba Ba Ba Sr Ba Pb Sr, ×1, 16.27, +9.4
Sr Pb Ba Sr Sr Ba Ba Ba Ba Ba Pb Sr, ×1, 16.24, +9.4
Sr Sr Pb Sr Ba Ba Ba Ba Sr Ba Ba Pb, ×1, 16.22, +10.8
Sr Sr Ba Ba Sr Sr Ba Ba Ba Ba Pb Pb, ×1, 16.25, +10.5
Sr Sr Ba Ba Sr Ba Ba Ba Sr Ba Pb Pb, ×1, 16.23, +10.7
Sr Pb Sr Sr Ba Ba Ba Ba Pb Ba Ba Sr, ×1, 16.21, +10.8
Ba Pb Sr Sr Ba Sr Ba Ba Ba Ba Pb Sr, ×1, 16.26, +9.8
Ba Sr Ba Sr Sr Ba Ba Sr Ba Ba Pb Pb, ×1, 16.27, +10.7
Ba Pb Pb Sr Ba Ba Ba Sr Sr Ba Ba Sr, ×1, 16.25, +11.2
Sr Sr Pb Ba Ba Ba Ba Ba Sr Sr Ba Pb, ×1, 16.22, +10.5
Sr Pb Pb Sr Ba Ba Ba Ba Ba Ba Sr Sr, ×1, 16.25, +11.2
Ba Pb Sr Ba Ba Ba Ba Ba Sr Sr Pb Sr, ×1, 16.25, +10.8
Pb Pb Sr Sr Sr Ba Ba Ba Ba Ba Ba Sr, ×1, 16.24, +9.8
Ba Sr Pb Sr Sr Ba Ba Ba Ba Ba Pb Sr, ×1, 16.26, +10.6
Sr Pb Sr Sr Sr Ba Ba Ba Ba Ba Ba Pb, ×1, 16.21, +10.3
Ba Pb Sr Ba Ba Ba Ba Sr Sr Ba Pb Sr, ×1, 16.27, +10.5
Pb Sr Ba Ba Ba Ba Ba Sr Sr Sr Ba Pb, ×1, 16.25, +11.2
Sr Pb Sr Sr Ba Ba Ba Ba Ba Ba Pb Sr, ×1, 16.24, +8.8
Ba Pb Ba Sr Sr Ba Ba Ba Sr Ba Pb Sr, ×1, 16.26, +11.1
Sr Sr Sr Ba Ba Sr Ba Ba Ba Ba Pb Pb, ×1, 16.23, +10.8
Sr Sr Ba Ba Ba Ba Ba Ba Sr Pb Pb Sr, ×1, 16.24, +10.9
Sr Sr Sr Ba Ba Ba Ba Ba Sr Ba Pb Pb, ×1, 16.23, +10.1
Ba Pb Ba Sr Sr Sr Ba Ba Ba Ba Pb Sr, ×1, 16.26, +11.0
Ba Ba Sr Sr Sr Ba Ba Sr Ba Ba Pb Pb, ×1, 16.27, +11.1
Ba Sr Sr Sr Ba Ba Ba Sr Ba Ba Pb Pb, ×1, 16.27, +9.8
Sr Pb Sr Ba Ba Ba Ba Ba Ba Sr Pb Sr, ×1, 16.23, +10.7
Ba Pb Pb Sr Ba Ba Ba Ba Sr Ba Sr Sr, ×1, 16.27, +11.2

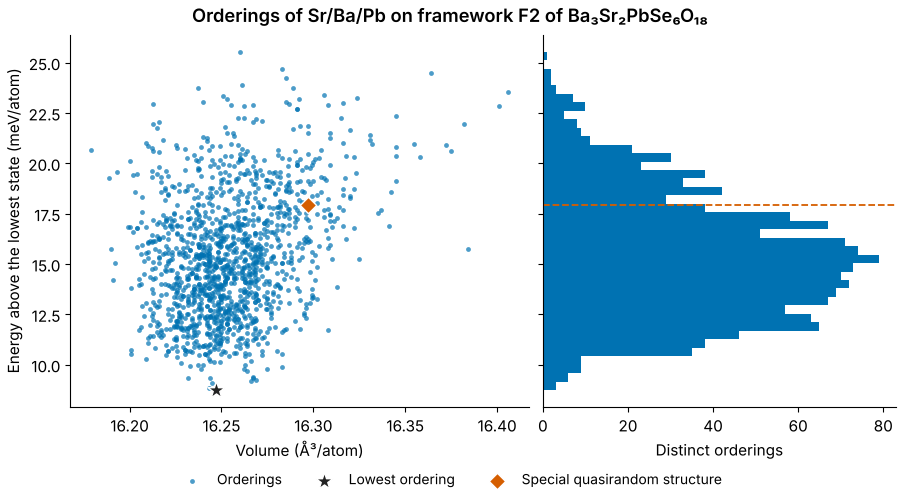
A sample of 1,394 orderings of Sr/Ba/Pb in the 60-atom cell of framework F2, weighted towards low energies, lies from +8.7 to +25.5 meV/atom once relaxed. The special quasirandom structure lies at +17.9.
